# Permittivity and Born charges: Lu2Cr3I12F3, polymorph S1

The nominal charges in Lu2Cr3I12F3 are Lu +3, Cr +3, I -1 and F -1.

## The electrons' response

A steady field polarises the electrons while the nuclei stay where they are. Density-functional perturbation theory gives that response, local fields included, here in HSE06 in our DFT code, starting from a mesh of 4×3×2 k-points. The cell is the one that was relaxed for the vibrations, in r²SCAN+rVV10 with a Hubbard U of 3.8 eV on Cr, and the axes are its Cartesian ones. The gap in this run is 1.66 eV.

It printed the following, with the sites numbered from 0 in the order F1, F2, F3, F4, F5, F6, Cr1, Cr2, Cr3, Cr4, Cr5, Cr6, I1, I2, I3, I4, I5, I6, I7, I8, I9, I10, I11, I12, I13, I14, I15, I16, I17, I18, I19, I20, I21, I22, I23, I24, Lu1, Lu2, Lu3, Lu4.

```
  ε∞ (high-frequency dielectric tensor):
        4.507719     0.000931    -0.363437
        0.000931     4.918549    -0.000038
       -0.363437    -0.000038     4.075170
  Born effective charges Z* (e; rows j = field, columns β = displacement):
    site 0:
        -0.75431   -0.00000   -0.05342
         0.00000   -2.27346   -0.00000
        -0.03308    0.00000   -1.05758
    site 1:
        -0.75431   -0.00000   -0.05342
         0.00000   -2.27346   -0.00000
        -0.03308    0.00000   -1.05758
    site 2:
        -2.33737   -0.83010    0.52876
        -0.33432   -1.16020    0.14653
         0.45775    0.29029   -1.01979
    site 3:
        -2.33736    0.83010    0.52876
         0.33434   -1.16019   -0.14653
         0.45776   -0.29029   -1.01979
    site 4:
        -2.33737   -0.83010    0.52876
        -0.33432   -1.16020    0.14653
         0.45775    0.29029   -1.01979
    site 5:
        -2.33736    0.83010    0.52876
         0.33434   -1.16019   -0.14653
         0.45776   -0.29029   -1.01979
    site 6:
         2.14826   -0.02823   -0.38129
         0.18033    2.43573    0.07268
        -0.43554    0.05081    1.41842
    site 7:
         2.14827    0.02820   -0.38141
        -0.18038    2.43578   -0.07273
        -0.43556   -0.05079    1.41841
    site 8:
         1.83740   -0.00002   -0.55379
         0.00005    2.54515   -0.00000
        -0.57595   -0.00001    1.43578
    site 9:
         1.83740   -0.00002   -0.55379
         0.00005    2.54515   -0.00000
        -0.57595   -0.00001    1.43578
    site 10:
         2.14827    0.02820   -0.38141
        -0.18038    2.43578   -0.07273
        -0.43556   -0.05079    1.41841
    site 11:
         2.14826   -0.02823   -0.38129
         0.18033    2.43573    0.07268
        -0.43554    0.05081    1.41842
    site 12:
        -0.59563    0.00000    0.28311
         0.00001   -1.45921    0.00001
         0.15310   -0.00000   -1.20849
    site 13:
        -0.82248   -0.20976    0.15076
        -0.24276   -0.51589    0.47268
         0.21742    0.43715   -0.30643
    site 14:
        -1.57236   -0.28098    0.15767
        -0.20425   -0.48239    0.40588
         0.14540    0.38012   -0.58493
    site 15:
        -0.82255    0.20980    0.15086
         0.24275   -0.51591   -0.47270
         0.21748   -0.43713   -0.30640
    site 16:
        -1.57235    0.28103    0.15763
         0.20430   -0.48237   -0.40584
         0.14537   -0.38012   -0.58494
    site 17:
        -0.59563    0.00000    0.28311
         0.00001   -1.45921    0.00001
         0.15310   -0.00000   -1.20849
    site 18:
        -1.57236   -0.28098    0.15767
        -0.20425   -0.48239    0.40588
         0.14540    0.38012   -0.58493
    site 19:
        -0.82248   -0.20976    0.15076
        -0.24276   -0.51589    0.47268
         0.21742    0.43715   -0.30643
    site 20:
        -1.57235    0.28103    0.15763
         0.20430   -0.48237   -0.40584
         0.14537   -0.38012   -0.58494
    site 21:
        -0.82255    0.20980    0.15086
         0.24275   -0.51591   -0.47270
         0.21748   -0.43713   -0.30640
    site 22:
         0.02854   -0.00004    0.24966
        -0.00001   -1.23743    0.00009
         0.06039   -0.00000   -0.62961
    site 23:
        -0.10829   -0.00003    0.16116
        -0.00001   -1.31392   -0.00004
         0.20687   -0.00000   -0.73443
    site 24:
        -0.95614   -0.23541    0.13067
        -0.26896   -0.57691    0.60228
         0.18479    0.54832   -0.30481
    site 25:
        -0.95619    0.23546    0.13071
         0.26890   -0.57686   -0.60230
         0.18477   -0.54834   -0.30480
    site 26:
        -0.01087    0.00000    0.21879
        -0.00001   -1.37907   -0.00000
         0.16903    0.00001   -0.72120
    site 27:
        -0.01087    0.00000    0.21879
        -0.00001   -1.37907   -0.00000
         0.16903    0.00001   -0.72120
    site 28:
        -0.97950   -0.26567    0.18898
        -0.33689   -0.85118    0.65343
         0.28930    0.61090   -0.63290
    site 29:
        -0.97950   -0.26567    0.18898
        -0.33689   -0.85118    0.65343
         0.28930    0.61090   -0.63290
    site 30:
        -0.97956    0.26567    0.18897
         0.33698   -0.85117   -0.65340
         0.28930   -0.61090   -0.63289
    site 31:
        -0.97956    0.26567    0.18897
         0.33698   -0.85117   -0.65340
         0.28930   -0.61090   -0.63289
    site 32:
        -0.10829   -0.00003    0.16116
        -0.00001   -1.31392   -0.00004
         0.20687   -0.00000   -0.73443
    site 33:
         0.02854   -0.00004    0.24966
        -0.00001   -1.23743    0.00009
         0.06039   -0.00000   -0.62961
    site 34:
        -0.95614   -0.23541    0.13067
        -0.26896   -0.57691    0.60228
         0.18479    0.54832   -0.30481
    site 35:
        -0.95619    0.23546    0.13071
         0.26890   -0.57686   -0.60230
         0.18477   -0.54834   -0.30480
    site 36:
         4.32126    0.45447   -0.92827
        -0.18673    3.70974    0.66003
        -0.84930    0.45494    2.88818
    site 37:
         4.32123   -0.45447   -0.92830
         0.18666    3.70975   -0.66006
        -0.84930   -0.45494    2.88818
    site 38:
         4.32123   -0.45447   -0.92830
         0.18666    3.70975   -0.66006
        -0.84930   -0.45494    2.88818
    site 39:
         4.32126    0.45447   -0.92827
        -0.18673    3.70974    0.66003
        -0.84930    0.45494    2.88818
  Z* charge neutrality: 4.823e-5 e pre-enforcement
```

The electronic permittivity ε∞, averaged over the crystal's symmetry, is:

```
 4.5077   0.0000  -0.3634
 0.0000   4.9185   0.0000
-0.3634   0.0000   4.0752
```

The principal values of the electronic permittivity ε∞ are 3.869, 4.714 and 4.919, with a mean of 4.500. Their square roots, 1.967, 2.171 and 2.218, are the refractive indices well below the gap and above the vibrations.

The log of the vibrations tells of the spins and the U.

With spin, this code has no perturbation theory for an electric field in r²SCAN, so that is in the hybrid HSE06, without a U, on the same structure and in the same spin order.

## Born charges

A Born charge Z*(αβ) is the dipole along α that appears for each Å that the atom moves along β, which is also the force along β in a field along α. The charges have to sum to zero over the cell. Our DFT code's raw ones missed that by 4.8e-05 e, which it took off itself. The printed tensors come to the following in e, for one atom of each site:

| Site | Atoms | Mean | Principal values of the symmetric part |
| --- | --- | --- | --- |
| F1 | 2 | -1.362 | -2.27 -1.06 -0.75 |
| F3 | 4 | -1.506 | -2.75 -0.92 -0.85 |
| Cr1 | 4 | 2.001 | 1.23 2.32 2.46 |
| Cr3 | 2 | 1.939 | 1.04 2.24 2.55 |
| I1 | 2 | -1.088 | -1.46 -1.28 -0.53 |
| I2 | 4 | -0.548 | -1.14 -0.56 0.06 |
| I3 | 4 | -0.880 | -1.68 -0.83 -0.13 |
| I11 | 2 | -0.613 | -1.24 -0.66 0.06 |
| I12 | 2 | -0.719 | -1.31 -0.78 -0.06 |
| I13 | 4 | -0.613 | -1.29 -0.70 0.15 |
| I15 | 2 | -0.704 | -1.38 -0.77 0.04 |
| I17 | 4 | -0.821 | -1.62 -0.75 -0.10 |
| Lu1 | 4 | 3.640 | 2.25 3.91 4.76 |

The mean Born charges are -1.46 on F (nominally -1), +1.98 on Cr (nominally +3), -0.74 on I (nominally -1) and +3.64 on Lu (nominally +3). A Born charge differs from the ion's own charge because electrons shift along the bonds as their lengths change. The nominal charges are only those assumed for the formula, and needn't be the ions' own.

## The lattice's part

In a slow field the ions move too, along the modes that were calculated for the vibrations at Γ. A mode with the mass-weighted eigenvector e has the dipole p(α) = Σ Z*(αβ) e(β)/√m, summed over the atoms, and adds 4π(e²/4πε₀) p(α) p(β)/(V ω²) to the permittivity, where e²/4πε₀ = 14.400 eV Å.

For the mode that adds most, at 181 cm⁻¹ (Bu), |p|² is 0.44529 e²/amu, ω² is 0.12070 eV/Å²/amu and V is 1391.43 Å³. So it adds 4π × 14.400 × 0.44529/(1391.43 × 0.12070) = 0.480 to the trace, or 0.160 to the mean. All the real modes that carry a dipole follow.

| cm⁻¹ | Symmetry | Dipole p (e/√amu) | Δε xx | yy | zz | yz | xz | xy | Mean |
| --- | --- | --- | --- | --- | --- | --- | --- | --- | --- |
| 21.5 | Au | 0.0000 -0.0132 0.0000 | 0.000 | 0.013 | 0.000 | 0.000 | 0.000 | 0.000 | 0.004 |
| 22.9 | Bu | 0.0111 0.0000 0.0092 | 0.008 | 0.000 | 0.006 | 0.000 | 0.007 | 0.000 | 0.005 |
| 26.1 | Bu | -0.0124 0.0000 0.0133 | 0.008 | 0.000 | 0.009 | 0.000 | -0.008 | 0.000 | 0.006 |
| 29.6 | Au | 0.0000 -0.0368 0.0000 | 0.000 | 0.055 | 0.000 | 0.000 | 0.000 | 0.000 | 0.018 |
| 33.8 | Au | 0.0000 -0.0314 0.0000 | 0.000 | 0.030 | 0.000 | 0.000 | 0.000 | 0.000 | 0.010 |
| 41.2 | Bu | -0.0755 0.0000 0.0387 | 0.119 | 0.000 | 0.031 | 0.000 | -0.061 | 0.000 | 0.050 |
| 41.2 | Au | 0.0000 -0.0082 0.0000 | 0.000 | 0.001 | 0.000 | 0.000 | 0.000 | 0.000 | 0.000 |
| 44.3 | Bu | -0.0127 0.0000 -0.0126 | 0.003 | 0.000 | 0.003 | 0.000 | 0.003 | 0.000 | 0.002 |
| 45.1 | Au | 0.0000 0.0303 0.0000 | 0.000 | 0.016 | 0.000 | 0.000 | 0.000 | 0.000 | 0.005 |
| 50.3 | Bu | 0.0578 0.0000 -0.0116 | 0.047 | 0.000 | 0.002 | 0.000 | -0.009 | 0.000 | 0.016 |
| 52.9 | Bu | 0.0640 0.0000 0.0181 | 0.052 | 0.000 | 0.004 | 0.000 | 0.015 | 0.000 | 0.019 |
| 57.8 | Bu | -0.0346 0.0000 0.0363 | 0.013 | 0.000 | 0.014 | 0.000 | -0.013 | 0.000 | 0.009 |
| 57.9 | Au | 0.0000 0.0281 0.0000 | 0.000 | 0.008 | 0.000 | 0.000 | 0.000 | 0.000 | 0.003 |
| 60.4 | Bu | -0.0278 0.0000 -0.0395 | 0.007 | 0.000 | 0.015 | 0.000 | 0.011 | 0.000 | 0.008 |
| 62.5 | Bu | 0.0248 0.0000 0.0110 | 0.006 | 0.000 | 0.001 | 0.000 | 0.002 | 0.000 | 0.002 |
| 65.9 | Au | 0.0000 -0.0137 0.0000 | 0.000 | 0.002 | 0.000 | 0.000 | 0.000 | 0.000 | 0.001 |
| 66.6 | Bu | -0.0122 0.0000 0.0020 | 0.001 | 0.000 | 0.000 | 0.000 | 0.000 | 0.000 | 0.000 |
| 70.7 | Au | 0.0000 -0.0183 0.0000 | 0.000 | 0.002 | 0.000 | 0.000 | 0.000 | 0.000 | 0.001 |
| 76.4 | Au | 0.0000 -0.0260 0.0000 | 0.000 | 0.004 | 0.000 | 0.000 | 0.000 | 0.000 | 0.001 |
| 77.8 | Bu | 0.0692 0.0000 -0.0258 | 0.028 | 0.000 | 0.004 | 0.000 | -0.010 | 0.000 | 0.011 |
| 85.5 | Bu | -0.0199 0.0000 -0.0038 | 0.002 | 0.000 | 0.000 | 0.000 | 0.000 | 0.000 | 0.001 |
| 86.5 | Au | 0.0000 -0.0124 0.0000 | 0.000 | 0.001 | 0.000 | 0.000 | 0.000 | 0.000 | 0.000 |
| 90.9 | Bu | -0.1359 0.0000 0.0263 | 0.079 | 0.000 | 0.003 | 0.000 | -0.015 | 0.000 | 0.027 |
| 92.7 | Au | 0.0000 0.2077 0.0000 | 0.000 | 0.177 | 0.000 | 0.000 | 0.000 | 0.000 | 0.059 |
| 94.2 | Bu | -0.0434 0.0000 -0.0491 | 0.007 | 0.000 | 0.010 | 0.000 | 0.008 | 0.000 | 0.006 |
| 98.5 | Au | 0.0000 0.1281 0.0000 | 0.000 | 0.060 | 0.000 | 0.000 | 0.000 | 0.000 | 0.020 |
| 99.5 | Au | 0.0000 0.0429 0.0000 | 0.000 | 0.007 | 0.000 | 0.000 | 0.000 | 0.000 | 0.002 |
| 99.8 | Bu | 0.0124 0.0000 0.0256 | 0.001 | 0.000 | 0.002 | 0.000 | 0.001 | 0.000 | 0.001 |
| 105.3 | Au | 0.0000 0.0783 0.0000 | 0.000 | 0.020 | 0.000 | 0.000 | 0.000 | 0.000 | 0.007 |
| 106.2 | Bu | -0.0971 0.0000 0.0737 | 0.030 | 0.000 | 0.017 | 0.000 | -0.022 | 0.000 | 0.016 |
| 106.4 | Bu | -0.0497 0.0000 0.0409 | 0.008 | 0.000 | 0.005 | 0.000 | -0.006 | 0.000 | 0.004 |
| 113.4 | Bu | -0.0863 0.0000 0.0258 | 0.020 | 0.000 | 0.002 | 0.000 | -0.006 | 0.000 | 0.007 |
| 115.2 | Bu | 0.0236 0.0000 -0.0525 | 0.001 | 0.000 | 0.007 | 0.000 | -0.003 | 0.000 | 0.003 |
| 115.3 | Au | 0.0000 -0.0081 0.0000 | 0.000 | 0.000 | 0.000 | 0.000 | 0.000 | 0.000 | 0.000 |
| 116.3 | Au | 0.0000 -0.0509 0.0000 | 0.000 | 0.007 | 0.000 | 0.000 | 0.000 | 0.000 | 0.002 |
| 119.3 | Au | 0.0000 -0.1611 0.0000 | 0.000 | 0.065 | 0.000 | 0.000 | 0.000 | 0.000 | 0.022 |
| 124.5 | Bu | 0.1600 0.0000 -0.0112 | 0.058 | 0.000 | 0.000 | 0.000 | -0.004 | 0.000 | 0.020 |
| 129.4 | Au | 0.0000 -0.2755 0.0000 | 0.000 | 0.160 | 0.000 | 0.000 | 0.000 | 0.000 | 0.053 |
| 138.0 | Bu | 0.2163 0.0000 -0.2647 | 0.087 | 0.000 | 0.130 | 0.000 | -0.106 | 0.000 | 0.072 |
| 143.8 | Bu | 0.3049 0.0000 0.0269 | 0.159 | 0.000 | 0.001 | 0.000 | 0.014 | 0.000 | 0.053 |
| 168.1 | Au | 0.0000 -0.3208 0.0000 | 0.000 | 0.129 | 0.000 | 0.000 | 0.000 | 0.000 | 0.043 |
| 181.2 | Bu | -0.4241 0.0000 0.5152 | 0.194 | 0.000 | 0.286 | 0.000 | -0.235 | 0.000 | 0.160 |
| 210.0 | Au | 0.0000 -0.3630 0.0000 | 0.000 | 0.106 | 0.000 | 0.000 | 0.000 | 0.000 | 0.035 |
| 214.0 | Bu | -0.6043 0.0000 0.1018 | 0.282 | 0.000 | 0.008 | 0.000 | -0.047 | 0.000 | 0.097 |
| 215.8 | Au | 0.0000 -0.6026 0.0000 | 0.000 | 0.276 | 0.000 | 0.000 | 0.000 | 0.000 | 0.092 |
| 225.4 | Au | 0.0000 -0.5989 0.0000 | 0.000 | 0.250 | 0.000 | 0.000 | 0.000 | 0.000 | 0.083 |
| 226.3 | Au | 0.0000 0.0356 0.0000 | 0.000 | 0.001 | 0.000 | 0.000 | 0.000 | 0.000 | 0.000 |
| 228.4 | Bu | 0.3930 0.0000 -0.2089 | 0.105 | 0.000 | 0.030 | 0.000 | -0.056 | 0.000 | 0.045 |
| 231.8 | Bu | 0.1892 0.0000 -0.3423 | 0.024 | 0.000 | 0.077 | 0.000 | -0.043 | 0.000 | 0.034 |
| 236.2 | Bu | -0.0429 0.0000 -0.2253 | 0.001 | 0.000 | 0.032 | 0.000 | 0.006 | 0.000 | 0.011 |
| 246.2 | Bu | 0.1249 0.0000 0.3052 | 0.009 | 0.000 | 0.054 | 0.000 | 0.022 | 0.000 | 0.021 |
| 309.6 | Bu | 0.1003 0.0000 -0.1700 | 0.004 | 0.000 | 0.011 | 0.000 | -0.006 | 0.000 | 0.005 |
| 327.0 | Au | 0.0000 0.6429 0.0000 | 0.000 | 0.137 | 0.000 | 0.000 | 0.000 | 0.000 | 0.046 |
| 347.1 | Bu | -0.3276 0.0000 -0.3936 | 0.031 | 0.000 | 0.045 | 0.000 | 0.038 | 0.000 | 0.026 |
| 353.3 | Au | 0.0000 0.6711 0.0000 | 0.000 | 0.128 | 0.000 | 0.000 | 0.000 | 0.000 | 0.043 |
| 410.3 | Bu | -1.2062 0.0000 0.3622 | 0.306 | 0.000 | 0.028 | 0.000 | -0.092 | 0.000 | 0.111 |
| 447.8 | Au | 0.0000 0.3167 0.0000 | 0.000 | 0.018 | 0.000 | 0.000 | 0.000 | 0.000 | 0.006 |

With ε∞, the static permittivity is:

```
 6.206   0.000  -0.981
 0.000   6.590   0.000
-0.981   0.000   4.913
```

Its principal values are 4.38, 6.59 and 6.73, with a mean of 5.90, of which the lattice gives 24%. It is the value at fixed cell shape, harmonic and at 0 K.

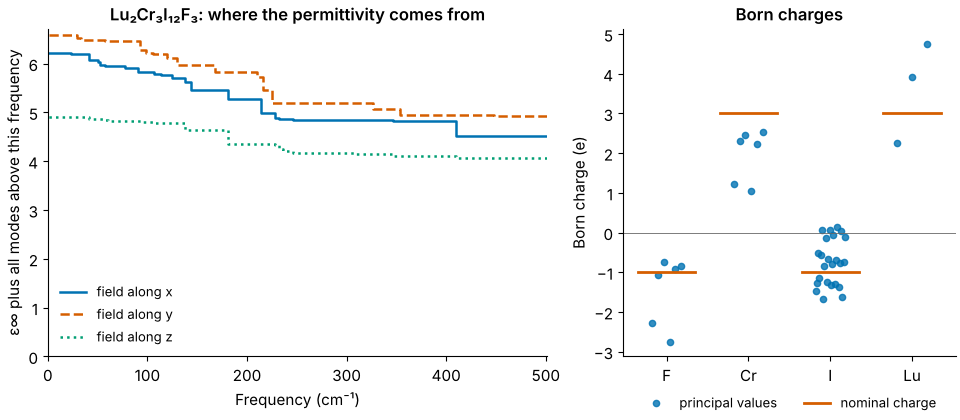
Left: the diagonal entries of the permittivity of polymorph S1 of Lu2Cr3I12F3, as ε∞ plus what each real polar mode adds, summed from the highest mode down, so that they reach the static values at zero frequency. Right: the three principal values of the Born charge of each site, by element.

## Longitudinal modes

A long longitudinal wave of polarisation carries its own field, which stiffens it. For a wave along the unit vector q, the dynamical matrix gains 4π(e²/4πε₀) (q·p)(q·p)′/(V q·ε∞·q) between any two polar modes. The table has the polar modes' frequencies in cm⁻¹, in order, without that field and for waves along each axis. A row needn't be one mode throughout, since the field mixes them.

| No field | q along x | q along y | q along z |
| --- | --- | --- | --- |
| 21.5 | 21.5 | 21.6 | 21.5 |
| 22.9 | 22.9 | 22.9 | 22.9 |
| 26.1 | 26.1 | 26.1 | 26.2 |
| 29.6 | 29.6 | 29.7 | 29.6 |
| 33.8 | 33.8 | 33.9 | 33.8 |
| 41.2 | 41.2 | 41.2 | 41.2 |
| 41.2 | 41.6 | 41.2 | 41.3 |
| 44.3 | 44.3 | 44.3 | 44.3 |
| 45.1 | 45.1 | 45.1 | 45.1 |
| 50.3 | 50.5 | 50.3 | 50.3 |
| 52.9 | 53.1 | 52.9 | 52.9 |
| 57.8 | 57.9 | 57.8 | 57.9 |
| 57.9 | 57.9 | 57.9 | 57.9 |
| 60.4 | 60.5 | 60.4 | 60.5 |
| 62.5 | 62.5 | 62.5 | 62.5 |
| 65.9 | 65.9 | 65.9 | 65.9 |
| 66.6 | 66.6 | 66.6 | 66.6 |
| 70.7 | 70.7 | 70.8 | 70.7 |
| 76.4 | 76.4 | 76.4 | 76.4 |
| 77.8 | 78.0 | 77.8 | 77.9 |
| 85.5 | 85.5 | 85.5 | 85.5 |
| 86.5 | 86.5 | 86.5 | 86.5 |
| 90.9 | 91.5 | 90.9 | 90.9 |
| 92.7 | 92.7 | 93.8 | 92.7 |
| 94.2 | 94.2 | 94.2 | 94.3 |
| 98.5 | 98.5 | 98.9 | 98.5 |
| 99.5 | 99.5 | 99.6 | 99.5 |
| 99.8 | 99.8 | 99.8 | 99.8 |
| 105.3 | 105.3 | 105.5 | 105.3 |
| 106.2 | 106.3 | 106.2 | 106.3 |
| 106.4 | 106.6 | 106.4 | 106.5 |
| 113.4 | 113.6 | 113.4 | 113.5 |
| 115.2 | 115.2 | 115.2 | 115.3 |
| 115.3 | 115.3 | 115.3 | 115.3 |
| 116.3 | 116.3 | 116.3 | 116.3 |
| 119.3 | 119.3 | 119.8 | 119.3 |
| 124.5 | 125.0 | 124.5 | 124.5 |
| 129.4 | 129.4 | 131.1 | 129.4 |
| 138.0 | 138.8 | 138.0 | 139.8 |
| 143.8 | 146.0 | 143.8 | 143.8 |
| 168.1 | 168.1 | 169.8 | 168.1 |
| 181.2 | 184.1 | 181.2 | 186.8 |
| 210.0 | 210.0 | 210.8 | 210.0 |
| 214.0 | 215.8 | 214.0 | 214.2 |
| 215.8 | 219.1 | 219.3 | 215.8 |
| 225.4 | 225.4 | 226.3 | 225.4 |
| 226.3 | 226.3 | 228.4 | 226.3 |
| 228.4 | 230.7 | 231.8 | 228.8 |
| 231.8 | 234.1 | 234.2 | 233.6 |
| 236.2 | 236.3 | 236.2 | 237.6 |
| 246.2 | 246.5 | 246.2 | 248.5 |
| 309.6 | 309.7 | 309.6 | 310.0 |
| 327.0 | 327.0 | 331.1 | 327.0 |
| 347.1 | 348.2 | 347.1 | 349.2 |
| 353.3 | 353.3 | 359.1 | 353.3 |
| 410.3 | 425.0 | 410.3 | 411.8 |
| 447.8 | 447.8 | 448.7 | 447.8 |

The Lyddane–Sachs–Teller relation checks the bookkeeping: the product of the squared frequencies with the field, over that without it, has to equal ε(0)/ε∞ along q. Along x the product is 1.377, and 6.206/4.508 = 1.377. Along y the product is 1.340, and 6.590/4.919 = 1.340. Along z the product is 1.206, and 4.913/4.075 = 1.206.

Over all directions the highest polar vibration reaches 449 cm⁻¹, against 448 without the field.

## Error bars

The response was calculated again on the same structure on a mesh of 3×2×2, to see how much rests on the k-points. That run printed:

```
  ε∞ (high-frequency dielectric tensor):
        4.504356    -0.000000    -0.361078
       -0.000000     4.885225    -0.000000
       -0.361077    -0.000000     4.062187
  Born effective charges Z* (e; rows j = field, columns β = displacement):
    site 0:
        -0.75418    0.00000   -0.05338
         0.00000   -2.27337    0.00000
        -0.03323    0.00000   -1.05761
    site 1:
        -0.75418    0.00000   -0.05338
         0.00000   -2.27337    0.00000
        -0.03323    0.00000   -1.05761
    site 2:
        -2.33725   -0.83007    0.52874
        -0.33429   -1.16018    0.14658
         0.45753    0.29021   -1.01973
    site 3:
        -2.33725    0.83007    0.52874
         0.33429   -1.16018   -0.14658
         0.45753   -0.29021   -1.01973
    site 4:
        -2.33725   -0.83007    0.52874
        -0.33429   -1.16018    0.14658
         0.45753    0.29021   -1.01973
    site 5:
        -2.33725    0.83007    0.52874
         0.33429   -1.16018   -0.14658
         0.45753   -0.29021   -1.01973
    site 6:
         2.14869   -0.02796   -0.38205
         0.17976    2.43770    0.07227
        -0.43567    0.05084    1.42018
    site 7:
         2.14869    0.02796   -0.38205
        -0.17976    2.43770   -0.07227
        -0.43567   -0.05084    1.42018
    site 8:
         1.83803   -0.00000   -0.55462
        -0.00000    2.54749   -0.00000
        -0.57641    0.00000    1.43767
    site 9:
         1.83803   -0.00000   -0.55462
        -0.00000    2.54749   -0.00000
        -0.57641    0.00000    1.43767
    site 10:
         2.14869    0.02796   -0.38205
        -0.17976    2.43770   -0.07227
        -0.43567   -0.05084    1.42018
    site 11:
         2.14869   -0.02796   -0.38205
         0.17976    2.43770    0.07227
        -0.43567    0.05084    1.42018
    site 12:
        -0.59564    0.00000    0.28287
        -0.00000   -1.45921    0.00000
         0.15292    0.00000   -1.20843
    site 13:
        -0.82265   -0.21013    0.15106
        -0.24229   -0.51523    0.47205
         0.21760    0.43671   -0.30686
    site 14:
        -1.57240   -0.28100    0.15772
        -0.20425   -0.48240    0.40584
         0.14519    0.38010   -0.58505
    site 15:
        -0.82265    0.21013    0.15106
         0.24229   -0.51523   -0.47205
         0.21760   -0.43671   -0.30686
    site 16:
        -1.57240    0.28100    0.15772
         0.20424   -0.48240   -0.40584
         0.14519   -0.38010   -0.58505
    site 17:
        -0.59564    0.00000    0.28287
        -0.00000   -1.45921    0.00000
         0.15292    0.00000   -1.20843
    site 18:
        -1.57240   -0.28100    0.15772
        -0.20425   -0.48240    0.40584
         0.14519    0.38010   -0.58505
    site 19:
        -0.82265   -0.21013    0.15106
        -0.24229   -0.51523    0.47205
         0.21760    0.43671   -0.30686
    site 20:
        -1.57240    0.28100    0.15772
         0.20424   -0.48240   -0.40584
         0.14519   -0.38010   -0.58505
    site 21:
        -0.82265    0.21013    0.15106
         0.24229   -0.51523   -0.47205
         0.21760   -0.43671   -0.30686
    site 22:
         0.02836    0.00000    0.25016
         0.00000   -1.24067    0.00000
         0.06039   -0.00000   -0.63061
    site 23:
        -0.10836    0.00000    0.16143
         0.00000   -1.31653   -0.00000
         0.20692   -0.00000   -0.73501
    site 24:
        -0.95635   -0.23532    0.13086
        -0.26837   -0.57624    0.60115
         0.18496    0.54764   -0.30530
    site 25:
        -0.95635    0.23532    0.13086
         0.26837   -0.57624   -0.60115
         0.18496   -0.54764   -0.30530
    site 26:
        -0.01106    0.00000    0.21941
         0.00000   -1.38292    0.00000
         0.16917    0.00000   -0.72234
    site 27:
        -0.01106    0.00000    0.21941
         0.00000   -1.38292    0.00000
         0.16917    0.00000   -0.72234
    site 28:
        -0.97949   -0.26545    0.18902
        -0.33715   -0.85074    0.65227
         0.28925    0.61042   -0.63320
    site 29:
        -0.97949   -0.26545    0.18902
        -0.33715   -0.85074    0.65227
         0.28925    0.61042   -0.63320
    site 30:
        -0.97949    0.26545    0.18902
         0.33715   -0.85074   -0.65227
         0.28925   -0.61042   -0.63320
    site 31:
        -0.97949    0.26545    0.18902
         0.33715   -0.85074   -0.65227
         0.28925   -0.61042   -0.63320
    site 32:
        -0.10836    0.00000    0.16143
         0.00000   -1.31653   -0.00000
         0.20692   -0.00000   -0.73501
    site 33:
         0.02836    0.00000    0.25016
         0.00000   -1.24067    0.00000
         0.06039   -0.00000   -0.63061
    site 34:
        -0.95635   -0.23532    0.13086
        -0.26837   -0.57624    0.60115
         0.18496    0.54764   -0.30530
    site 35:
        -0.95635    0.23532    0.13086
         0.26837   -0.57624   -0.60115
         0.18496   -0.54764   -0.30530
    site 36:
         4.32088    0.45442   -0.92829
        -0.18674    3.70971    0.65981
        -0.84875    0.45502    2.88812
    site 37:
         4.32088   -0.45442   -0.92829
         0.18674    3.70971   -0.65981
        -0.84875   -0.45502    2.88812
    site 38:
         4.32088   -0.45442   -0.92829
         0.18674    3.70971   -0.65981
        -0.84875   -0.45502    2.88812
    site 39:
         4.32088    0.45442   -0.92829
        -0.18674    3.70971    0.65981
        -0.84875    0.45502    2.88812
  Z* charge neutrality: 5.289e-5 e pre-enforcement
```

Its mean ε∞ is 4.4839, and its Born charges differ from the first run's by at most 0.004 e. Our DFT code warns that this run's mesh is coarse for a field.

The mean of ε∞ is 4.50 ± 0.02. Worked out again, it changes by 0.017 with the field's response from the other k-mesh.

The mean static permittivity is 5.90 ± 0.02. Worked out again, it changes by 0.003 with every frequency raised by 0.08%, as the tests moved the first frozen mode, with its noise added in quadrature; by 0.016 with the field's response from the other k-mesh. In quadrature those give 0.016.

The error bars are numerical, and rounded up. They leave out the functional's own error, which is usually the larger, and all effects of temperature.

```
Our DFT code, HSE06 with spin, ε∞ and the Born charges: 40 atoms (C2/m at rest), 3×2×2 k-points, 500 eV, 22.3 min on one NVIDIA H100 GPU
Our DFT code, HSE06 with spin, ε∞ and the Born charges on the finer mesh: 40 atoms (C2/m at rest), 4×3×2 k-points, 500 eV, 49.0 min on one NVIDIA H100 GPU
```

## Limits

The static value is harmonic, at 0 K and fixed cell shape, and leaves out any conduction by ions or electrons.
